# The orderings of LiPa2Cr6CuO24 on framework F1

The nominal charges in LiPa2Cr6CuO24 are Li +1, Pa +5, Cr +6, Cu +1 and O -2. This lists ways in which its elements can be arranged on one framework, each relaxed, atoms and cell together. These energies come from the open learned potential PET-OMat (pet-omat-s v1.0.0), an open potential that learned PBE, not from DFT, and are for static structures at zero pressure.

Framework F1 was taken from state S1. In its cell of 34 atoms, Li, Cu and Pa share sites, which gives 12 arrangements. With the shared sites taken as alike it has space group R-3c, and 12 symmetry operations map the cell on itself. Symmetry leaves 3 distinct ones, and all were relaxed.

The mean cell, in Å and degrees: a 9.419, b 9.428, c 9.753, α 61.2, β 89.9, γ 60.2
Its other atoms, in fractional coordinates:
Cr 0.479 0.347 0.541
Cr 0.908 0.639 0.541
Cr 0.199 0.918 0.539
Cr 0.975 0.643 0.038
Cr 0.695 0.354 0.038
Cr 0.405 0.922 0.040
O 0.216 0.725 0.703
O 0.739 0.786 0.571
O 0.313 0.543 0.375
O 0.082 0.494 0.706
O 0.445 0.362 0.704
O 0.804 0.785 0.875
O 0.441 0.908 0.878
O 0.030 0.124 0.511
O 0.940 0.507 0.204
O 0.675 0.549 0.877
O 0.871 0.499 0.511
O 0.659 0.337 0.515
O 0.573 0.725 0.208
O 0.723 0.356 0.207
O 0.009 0.784 0.068
O 0.863 0.152 0.065
O 0.377 0.908 0.571
O 0.229 0.927 0.067
O 0.169 0.914 0.374
O 0.380 0.125 0.009
O 0.500 0.147 0.573
O 0.944 0.774 0.377
O 0.517 0.360 0.007
O 0.147 0.496 0.009
The shared sites:
1 0.588 0.848 0.722
2 0.299 0.424 0.861
3 0.086 0.852 0.219
4 0.802 0.420 0.364

Each line gives the elements on the shared sites in that order, the space group before relaxing if it isn't P1, the number of arrangements that symmetry makes the same as this one, the relaxed volume in Å³/atom, and the energy in meV per atom above the lowest state of LiPa2Cr6CuO24 that the search found. 

Cu Pa Pa Li, R3, ×4, 18.53, +1.6
Pa Cu Pa Li, R3, ×4, 18.41, +1.5
Pa Pa Li Cu, R3, ×4, 18.32, +0.4

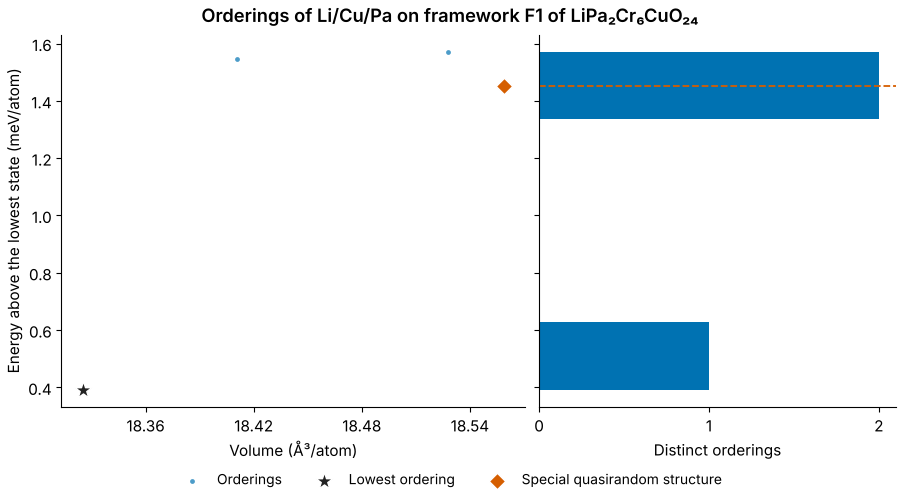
The 3 distinct orderings of Li/Cu/Pa in the 34-atom cell of framework F1 lie from +0.4 to +1.6 meV/atom once relaxed. The special quasirandom structure lies at +1.5. The mean over all arrangements is +1.2.
